# Bound pairs of defects: V2CrGeF20, polymorph S492

The nominal charges in V2CrGeF20 are V +5, Cr +6, Ge +4 and F -1.

Defects of opposite charge attract, and two antisites that undo each other can sit side by side. So the cheapest neutral exchanges or pairs of vacancies were put in one cell and relaxed, the first on its chosen site and the second on the nearest site of its kind. A vacancy near its own interstitial wasn't tried. Such a pair may heal, but where it doesn't it can be much cheaper than the two apart. Such a cell is neutral, but its dipole still meets its images. That is taken away as for two point charges, of the size that the two have when apart, in the static permittivity, and half of it joins the error bar, taken at their nominal charges if those are larger.

The supercell of 96 atoms, the settings of VASP's r²SCAN+rVV10, the formation energy and the crystal's chemical potentials are those of the native point defects. There the perfect cell's energy was −699.3917 eV, and HSE06's band edges gave E_v = −3.879 eV and a gap of 2.51 eV.

## The Ge-on-V antisite with the V-on-Ge antisite

The two sites are 3.62 Å apart in the perfect crystal. VASP printed this energy after each step of the relaxation, in eV, and then these last iterations.

```
   1 F= -.69753610E+03 E0= -.69753610E+03  d E =-.235477E-12
   1 F= -.69742217E+03 E0= -.69742217E+03  d E =-.697422E+03
   2 F= -.69805060E+03 E0= -.69805060E+03  d E =-.698051E+03
   3 F= -.69826214E+03 E0= -.69826214E+03  d E =-.698262E+03
   4 F= -.69835519E+03 E0= -.69835519E+03  d E =-.698355E+03
   5 F= -.69837276E+03 E0= -.69837276E+03  d E =-.698373E+03
   6 F= -.69838845E+03 E0= -.69838845E+03  d E =-.698388E+03
   7 F= -.69839420E+03 E0= -.69839420E+03  d E =-.698394E+03
   8 F= -.69839856E+03 E0= -.69839856E+03  d E =-.698399E+03
   9 F= -.69840005E+03 E0= -.69840005E+03  d E =-.698400E+03
  10 F= -.69840072E+03 E0= -.69840072E+03  d E =-.698401E+03
  11 F= -.69840083E+03 E0= -.69840083E+03  d E =-.698401E+03
   1 F= -.69840097E+03 E0= -.69840097E+03  d E =-.442647E-92

       N       E                     dE             d eps       ncg     rms          rms(c)
...
DAV:   4    -0.698406076334E+03    0.43180E-02   -0.52410E-02  1264   0.914E-01    0.579E-01
DAV:   5    -0.698402421810E+03    0.36545E-02   -0.19669E-02  1252   0.564E-01    0.265E-01
DAV:   6    -0.698401645723E+03    0.77609E-03   -0.72868E-03  1144   0.254E-01    0.144E-01
DAV:   7    -0.698401220150E+03    0.42557E-03   -0.27104E-03   832   0.153E-01    0.651E-02
DAV:   8    -0.698400994196E+03    0.22595E-03   -0.31943E-04   384   0.109E-01    0.499E-02
DAV:   9    -0.698400967397E+03    0.26799E-04   -0.10835E-03   688   0.111E-01
   1 F= -.69840097E+03 E0= -.69840097E+03  d E =-.442647E-92

  free  energy   TOTEN  =      -698.40096740 eV
  energy  without entropy=     -698.40096740  energy(sigma->0) =     -698.40096740
```

With the other k-point the same atoms gave this.

```
   1 F= -.69842026E+03 E0= -.69842026E+03  d E =-.756577E-84
```

Among the native defects, the two relaxed states gave these values.

| State | E_defect − E_perfect (eV) | Far atoms' constant (V) | E_corr (eV) | E_f against the pure elements, at E_F = 0 (eV) |
|---|---|---|---|---|
| Ge-on-V antisite at −1 | 3.063 | −0.069 | 0.253 | 7.17 |
| V-on-Ge antisite at +1 | −1.959 | 0.057 | 0.265 | −5.54 |

The pair's cell lies −698.4010 − (−699.3917) = 0.991 eV from the perfect one, and its largest force ended at 0.038 eV/Å. The relaxation and the second sampling of k took 22 min of wall time on 16 CPU cores. Far apart the two are cheapest at charges −1 and +1, where they cost (3.063) + (0.253) + (−1.959) + (0.265) = 1.622 eV, counting each one's difference and its correction. Two such point charges attract by 0.763 eV among their images and by 0.730 eV alone, so +0.034 eV is added to the pair's cell. Their binding energy is 1.622 − (1.025) = 0.60 ± 0.16 eV, where a positive value means that they attract. The error bar covers the k-points, the corrections and the three relaxations, and leaves out strain between images and the functional. An exchange adds and removes nothing, so the pair costs 1.02 eV under any conditions.

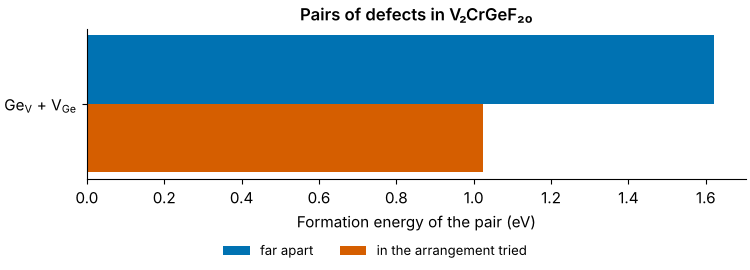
Each neutral pair's formation energy with its two defects far apart, and with the second on the nearest site of its kind to the first one's chosen site, which needn't be the closest pair in the crystal. The difference is their binding energy. A subscript is the site.

One arrangement of each pair was tried: the first defect on its chosen site, and the second on the nearest to that, which needn't be its own best. Another may bind more strongly.
